# Growing a film: the amorphous limit and substrates: Ba5VSe4N2, polymorph S1

The nominal charges in Ba5VSe4N2 are Ba +2, V +4, Se -2 and N -3.

Five copies of S1, of 96 atoms each, were melted in the learned potential at 4000 K, which is superheated and no melting point, and held there for 8 ps. Each liquid was relaxed as it stood, and also cooled from 3000 to 800 K at 68.8 K/ps and then relaxed.

To melt it, the crystal was expanded and heated in steps. The slowest element's mean square displacement in each step, as the median of the five, and then in each held liquid over its second half:
```
1200 K  0.46 Å²
1600 K  0.50 Å²
2000 K  0.65 Å²
2500 K  1.09 Å²
3200 K  2.85 Å²
4000 K  11.96 Å²
in the liquids: 27.8 16.2 29.1 28.3 31.4 Å²
```

Energies in meV/atom at 0 K. Strongest Bragg peak (S1 has 0.99; above 0.5 not counted as a glass). Share of the nominal anions bonded to another one.
```
melt  quench   E - E(S1)  V/V(S1)  Bragg peak  paired anions
   1  at once     +226.7     1.07        0.21           0.04
   2  at once     +238.3     1.05        0.19           0.04
   3  at once     +280.0     1.06        0.22           0.08
   4  at once     +139.6     1.04        0.23           0.00
   5  at once     +261.4     1.07        0.21           0.04
   1  cooled      +135.5     1.06        0.83           0.04  crystallised, left out
   2  cooled      +151.1     1.05        0.21           0.00
   3  cooled      +222.5     1.07        0.22           0.08
   4  cooled      +131.4     1.03        0.30           0.00
   5  cooled      +154.4     1.06        0.22           0.00
at once: 5 glasses, lowest +139.6, mean +229.2, standard deviation 54.2
cooled: 4 glasses, lowest +131.4, mean +164.8, standard deviation 39.8
```

The samples are small and were cooled in picoseconds, so a real amorphous film would lie lower, and the limit is an upper bound. The standard deviation is between melts, and leaves out the error of the potential. Only lattices were compared, with nothing calculated of the interface or of reactions at it. Matches in large cells often arise by chance. The potential's own check rates its energies of these glasses as unusually uncertain.

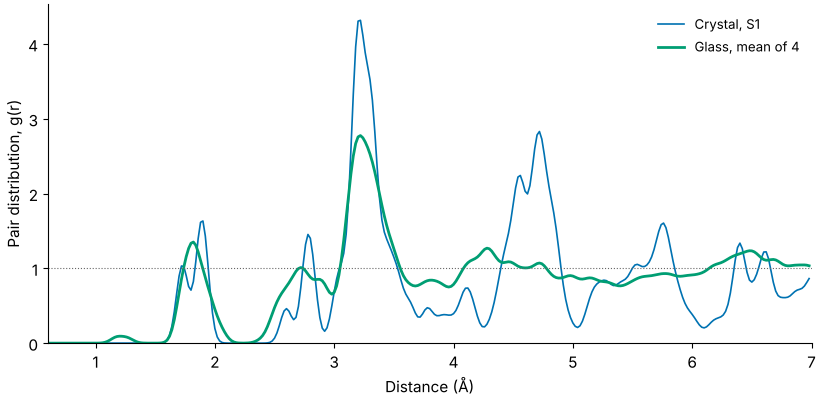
The pair distribution of all atoms in S1 and in the cooled glasses, broadened by 0.05 Å.

Each close polymorph's matches follow. Planes are indexed in the conventional cell on the first line, and a positive strain stretches the film.

```
S1: P2_1, a b c 6.657 6.418 16.663, angles 90.0 93.1 90.0, from DFT
substrate  face        film plane  cells, film:substrate  area (Å²)  film's strains (%)
KBr        (0 0 1)     (0 0 1)                       1:2       42.7  +1.85 -1.81
CdTe       (0 0 1)     (0 0 1)                       1:2       42.6  +1.64 -2.01
MgF2       (0 0 1)     (0 0 1)                       1:2       42.2  +1.25 -2.38
TiO2       (0 0 1)     (0 0 1)                       1:2       42.0  +0.98 -2.65
Cu         (1 1 1)     (0 0 1)                      2:15       82.4  -1.74 -1.93
InP        (0 0 1)     (0 0 1)                       2:5       86.6  +2.54 -1.14
substrates that match: 8 of 29, the first 6 shown
```

```
S3: C2/m, a b c 33.723 6.421 6.660, angles 90.0 98.1 90.0, from DFT
substrate  face        film plane  cells, film:substrate  area (Å²)  film's strains (%)
KBr        (0 0 1)     (1 0 0)                       1:2       42.7  +1.81 -1.85
CdTe       (0 0 1)     (1 0 0)                       1:2       42.6  +1.60 -2.05
MgF2       (0 0 1)     (1 0 0)                       1:2       42.2  +1.21 -2.43
TiO2       (0 0 1)     (1 0 0)                       1:2       42.0  +0.94 -2.69
Cu         (1 1 1)     (1 0 0)                      2:15       82.4  -1.78 -1.97
InP        (0 0 1)     (1 0 0)                       2:5       86.6  +2.50 -1.18
substrates that match: 8 of 29, the first 6 shown
```

```
S6: P1, a b c 6.449 6.733 33.104, angles 90.1 90.0 90.0, from DFT
substrate  face        film plane  cells, film:substrate  area (Å²)  film's strains (%)
MgO        (0 0 1)     (0 0 1)                       1:5       43.8  +2.65 -1.69
KBr        (0 0 1)     (0 0 1)                       1:2       42.7  +1.36 -2.92
InP        (0 0 1)     (0 0 1)                       2:5       86.6  +2.05 -2.26
Cu         (1 1 1)     (0 0 1)                      2:15       82.4  -2.40 -2.85
CdTe       (1 1 0)     (0 0 1)                       2:3       90.3  +2.76 +1.15
substrates that match: 5 of 29
```

```
S4: C2, a b c 9.224 9.224 33.379, angles 90.0 92.3 90.0, from DFT
substrate  face        film plane  cells, film:substrate  area (Å²)  film's strains (%)
CdTe       (0 0 1)     (0 0 1)                       1:2       42.6  +0.02 +0.01
KBr        (0 0 1)     (0 0 1)                       1:2       42.7  +0.23 +0.22
MgF2       (0 0 1)     (0 0 1)                       1:2       42.2  -0.36 -0.37
TiO2       (0 0 1)     (0 0 1)                       1:2       42.0  -0.63 -0.64
MgO        (0 0 1)     (0 0 1)                       1:5       43.8  +1.49 +1.49
InP        (0 0 1)     (0 0 1)                       2:5       86.6  +0.91 +0.90
substrates that match: 6 of 29
```

```
S8: P1, a b c 9.252 9.255 17.739, angles 103.4 103.7 90.0, from DFT
substrate  face        film plane  cells, film:substrate  area (Å²)  film's strains (%)
KBr        (0 0 1)     (0 0 1)                       1:4       85.5  -0.07 -0.12
CdTe       (0 0 1)     (0 0 1)                       1:4       85.1  -0.28 -0.33
InP        (0 0 1)     (0 0 1)                       1:5       86.6  +0.61 +0.56
MgF2       (0 0 1)     (0 0 1)                       1:4       84.5  -0.66 -0.71
TiO2       (0 0 1)     (0 0 1)                       1:4       84.0  -0.92 -0.97
MgO        (0 0 1)     (0 0 1)                      1:10       87.6  +1.20 +1.14
substrates that match: 6 of 29
```

```
S9: C2, a b c 9.226 9.226 33.498, angles 90.0 92.3 90.0, from DFT
substrate  face        film plane  cells, film:substrate  area (Å²)  film's strains (%)
CdTe       (0 0 1)     (0 0 1)                       1:2       42.6  -0.00 -0.00
KBr        (0 0 1)     (0 0 1)                       1:2       42.7  +0.20 +0.20
MgF2       (0 0 1)     (0 0 1)                       1:2       42.2  -0.38 -0.39
TiO2       (0 0 1)     (0 0 1)                       1:2       42.0  -0.65 -0.65
MgO        (0 0 1)     (0 0 1)                       1:5       43.8  +1.47 +1.47
InP        (0 0 1)     (0 0 1)                       2:5       86.6  +0.89 +0.89
substrates that match: 6 of 29
```

```
S5: Cc, a b c 34.427 9.245 9.260, angles 90.0 104.9 90.0, from DFT
substrate  face        film plane  cells, film:substrate  area (Å²)  film's strains (%)
KBr        (0 0 1)     (1 0 0)                       1:4       85.5  -0.01 -0.16
CdTe       (0 0 1)     (1 0 0)                       1:4       85.1  -0.21 -0.37
InP        (0 0 1)     (1 0 0)                       1:5       86.6  +0.68 +0.52
MgF2       (0 0 1)     (1 0 0)                       1:4       84.5  -0.59 -0.75
TiO2       (0 0 1)     (1 0 0)                       1:4       84.0  -0.86 -1.02
MgO        (0 0 1)     (1 0 0)                      1:10       87.6  +1.26 +1.10
substrates that match: 6 of 29
```

```
S7: P1, a b c 6.420 6.655 33.348, angles 88.3 89.5 90.0, from DFT
substrate  face        film plane  cells, film:substrate  area (Å²)  film's strains (%)
KBr        (0 0 1)     (0 0 1)                       1:2       42.7  +1.82 -1.77
CdTe       (0 0 1)     (0 0 1)                       1:2       42.6  +1.61 -1.97
MgF2       (0 0 1)     (0 0 1)                       1:2       42.2  +1.22 -2.35
TiO2       (0 0 1)     (0 0 1)                       1:2       42.0  +0.95 -2.61
Cu         (1 1 1)     (0 0 1)                      2:15       82.4  -1.70 -1.95
InP        (0 0 1)     (0 0 1)                       2:5       86.6  +2.52 -1.10
substrates that match: 6 of 29
```

Those substrates' conventional cells, in Å, as relaxed in r²SCAN+rVV10:
```
KBr      Fm-3m     6.537 6.537 6.537
CdTe     F-43m     6.523 6.523 6.523
MgF2     P4_2/mnm  4.595 4.595 3.030
TiO2     P4_2/mnm  4.583 4.583 2.951
Cu       Fm-3m     3.561 3.561 3.561
InP      F-43m     5.887 5.887 5.887
MgO      Fm-3m     4.187 4.187 4.187
```
